# Adsorption of small molecules: Ce3Sc5Al8O24, polymorph F1

The nominal charges in Ce3Sc5Al8O24 are Ce +3, Sc +3, Al +3 and O -2.

## Set-up

The slabs are cut from polymorph F1, in its state S1, as DFT relaxed it. Its indices are those of the surface energies.

The adsorption energy is E = E_both − E_slab − E_molecule, which is negative where the molecule binds. It bears on how the crystal takes to air, and on its use as a sensor or a catalyst.

The face is (0 1 −1), on its best cut. It is the upper side of the (0 1 −1) slab, whose other side differs and isn't searched. It is in a slab of 80 atoms whose surface cell is 6.73 by 10.98 Å at 79.5°, with one molecule in it. The sites are searched in PET-MAD, an open machine-learned potential trained on r²SCAN, with the D3 dispersion correction added. In each try the molecule is turned at random, lowered at a random place until it touches, and relaxed together with 9 of the slab's atoms. Those over 4 Å under the top are held. So are the magnetic atoms and their nearest neighbours, out to 1.15 times each one's shortest distance, where PET-OMat had relaxed them, since PET-MAD has no spin. Any binding to them is therefore unsure, in either direction. Water is also started split, as OH and H. A molecule counts as split if its own bonds have changed. After each try the molecule is taken away and the face relaxed again. If that lies over 0.05 eV under the clean face, the molecule has also set off a change of the face, and E_slab is the changed face's energy. A try doesn't count if it gains over 6 eV, if it only swaps an H with the slab, or if the molecule or a piece of it ends over 4.5 Å from the slab.

## The search

PET-MAD returned −696.5521 eV for the clean slab, and the following for the molecules alone.

| Molecule | Energy (eV) | Bonds (Å) |
| --- | --- | --- |
| H₂O | −15.3019 | O–H 0.96, O–H 0.96 |
| CO₂ | −24.7570 | C–O 1.16, C–O 1.16 |
| CO | −16.0395 | O–C 1.13 |
| NH₃ | −20.7768 | N–H 1.01, N–H 1.01, N–H 1.01 |

### H₂O

The contacts are the shortest distance from each of the molecule's elements to the slab, and name the molecule's atom first. The height is its mean above the face's outermost atom.

| Started | Ended | Energy (eV) | E_slab (eV) | Adsorption energy (eV) | Its bonds (Å) | Closest contacts (Å) | Height (Å) | Face's largest move (Å) | Counts |
| --- | --- | --- | --- | --- | --- | --- | --- | --- | --- |
| split | split | −713.7010 | −696.5521 | −1.847 | O–H 0.96 | H–O 0.96, O–Sc 2.06 | 0.36 | 0.19 | yes |
| split | split | −713.7010 | −696.5521 | −1.847 | O–H 0.96 | H–O 0.96, O–Sc 2.05 | 0.56 | 0.21 | yes |
| split | split | −713.6923 | −696.5521 | −1.838 | O–H 0.96 | H–O 0.96, O–Sc 2.05 | 0.50 | 0.21 | yes |
| split | split | −713.2744 | −696.5521 | −1.420 | O–H 0.96 | H–Sc 2.07, O–Sc 2.15 | 0.12 | 0.21 | yes |
| split | split | −713.1630 | −696.5521 | −1.309 | O–H 0.96 | H–O 0.96, O–Sc 2.13 | 0.47 | 0.21 | yes |
| whole | whole | −713.1387 | −696.5521 | −1.285 | O–H 0.96, O–H 0.99 | H–O 1.87, O–Sc 2.31 | 0.71 | 0.07 | yes |
| whole | whole | −713.1387 | −696.5521 | −1.285 | O–H 0.96, O–H 0.99 | H–O 1.87, O–Sc 2.31 | 0.72 | 0.08 | yes |
| whole | whole | −713.1387 | −696.5521 | −1.285 | O–H 0.96, O–H 0.99 | H–O 1.85, O–Sc 2.31 | 0.71 | 0.08 | yes |
| whole | whole | −713.1387 | −696.5521 | −1.285 | O–H 0.96, O–H 0.99 | H–O 1.87, O–Sc 2.31 | 0.71 | 0.07 | yes |
| split | whole | −713.1386 | −696.5521 | −1.285 | O–H 0.96, O–H 0.99 | H–O 1.86, O–Sc 2.31 | 0.72 | 0.07 | yes |
| whole | whole | −713.1385 | −696.5521 | −1.284 | O–H 0.96, O–H 0.99 | H–O 1.87, O–Sc 2.31 | 0.72 | 0.07 | yes |
| whole | whole | −713.1331 | −696.5521 | −1.279 | O–H 0.96, O–H 0.99 | H–O 1.92, O–Sc 2.31 | 0.75 | 0.08 | yes |
| whole | whole | −713.0609 | −696.5521 | −1.207 | O–H 0.97, O–H 0.97 | O–Sc 2.34, H–O 2.51 | 0.80 | 0.05 | yes |
| whole | whole | −712.9956 | −696.5521 | −1.142 | O–H 0.96, O–H 0.97 | O–Sc 2.22, H–O 2.30 | 1.65 | 0.07 | yes |
| whole | whole | −712.9869 | −696.5521 | −1.133 | O–H 0.96, O–H 0.96 | O–Sc 2.22, H–O 2.43 | 1.77 | 0.06 | yes |
| split | split | −712.9840 | −696.5521 | −1.130 | O–H 0.96 | H–O 0.97, O–Sc 2.07 | 0.37 | 0.23 | yes |
| whole | whole | −712.9729 | −696.5521 | −1.119 | O–H 0.96, O–H 0.98 | H–O 1.91, O–Sc 2.24 | 1.58 | 0.06 | yes |
| split | split | −712.9253 | −696.5521 | −1.071 | O–H 0.96 | H–O 0.97, O–Sc 1.93 | 1.54 | 0.24 | yes |
| whole | whole | −712.8849 | −696.5521 | −1.031 | O–H 0.96, O–H 0.96 | O–Sc 2.21, H–O 2.28 | 1.84 | 0.08 | yes |
| whole | whole | −712.8847 | −696.5521 | −1.031 | O–H 0.96, O–H 0.96 | O–Sc 2.21, H–O 2.43 | 1.87 | 0.07 | yes |
| whole | whole | −712.7797 | −696.5521 | −0.926 | O–H 0.96, O–H 0.97 | O–Sc 2.33, H–O 2.40 | 1.39 | 0.11 | yes |
| split | whole | −712.7794 | −696.5521 | −0.925 | O–H 0.96, O–H 0.97 | O–Sc 2.34, H–O 2.40 | 1.39 | 0.11 | yes |
| whole | whole | −712.1459 | −696.5521 | −0.292 | O–H 0.96, O–H 0.97 | H–O 1.85, O–O 2.82 | 2.47 | 0.01 | yes |
| split | split | −711.7616 | −696.5521 | 0.092 | O–H 0.96 | H–O 1.00, O–Sc 2.23 | −0.20 | 0.22 | yes |
| split | split | −711.4062 | −696.5521 | 0.448 | O–H 0.96 | O–Sc 1.90, H–Sc 2.04 | 1.17 | 0.64 | yes |
| split | split | −711.3075 | −696.5521 | 0.546 | O–H 0.95 | O–Al 1.77, H–Sc 2.05 | 0.40 | 0.84 | yes |
| split | split | −710.9685 | −696.5521 | 0.886 | O–H 1.01 | H–Ce 1.97, O–Al 2.32 | −0.25 | 0.78 | yes, though still falling |
| split | split | −710.7825 | −696.5521 | 1.072 | O–H 0.96 | O–Sc 1.93, H–Ce 2.08 | 1.13 | 0.50 | yes |

### CO₂

| Started | Ended | Energy (eV) | E_slab (eV) | Adsorption energy (eV) | Its bonds (Å) | Closest contacts (Å) | Height (Å) | Face's largest move (Å) | Counts |
| --- | --- | --- | --- | --- | --- | --- | --- | --- | --- |
| whole | whole | −722.2912 | −696.5521 | −0.982 | C–O 1.15, C–O 1.17 | O–Sc 2.53, C–O 2.88 | 1.11 | 0.03 | yes |
| whole | whole | −722.2908 | −696.5521 | −0.982 | C–O 1.15, C–O 1.17 | O–Sc 2.54, C–O 2.96 | 1.16 | 0.03 | yes |
| whole | whole | −722.2668 | −696.5521 | −0.958 | C–O 1.15, C–O 1.17 | O–Sc 2.50, C–O 3.11 | 1.39 | 0.03 | yes |
| whole | whole | −722.2653 | −696.5521 | −0.956 | C–O 1.15, C–O 1.17 | O–Sc 2.50, C–O 3.11 | 1.42 | 0.03 | yes |
| whole | whole | −722.2375 | −696.5521 | −0.928 | C–O 1.15, C–O 1.18 | O–Sc 2.37, C–O 2.56 | 2.21 | 0.05 | yes |
| whole | whole | −722.2373 | −696.5521 | −0.928 | C–O 1.15, C–O 1.18 | O–Sc 2.38, C–O 2.56 | 2.21 | 0.04 | yes |
| whole | whole | −722.2308 | −696.5521 | −0.922 | C–O 1.15, C–O 1.18 | O–Sc 2.38, C–O 2.56 | 2.14 | 0.04 | yes |
| whole | whole | −722.2240 | −696.5521 | −0.915 | C–O 1.15, C–O 1.17 | O–Sc 2.37, C–O 2.80 | 2.34 | 0.06 | yes |
| whole | whole | −722.2152 | −696.5521 | −0.906 | C–O 1.15, C–O 1.17 | O–Sc 2.48, C–Sc 3.44 | 1.58 | 0.04 | yes |
| whole | whole | −722.1404 | −696.5521 | −0.831 | C–O 1.15, C–O 1.17 | O–Sc 2.40, C–O 3.06 | 1.93 | 0.05 | yes |
| whole | whole | −722.0689 | −696.5521 | −0.760 | C–O 1.15, C–O 1.17 | O–Sc 2.39, C–O 2.86 | 2.20 | 0.06 | yes |
| whole | whole | −722.0580 | −696.5521 | −0.749 | C–O 1.15, C–O 1.17 | O–Sc 2.40, C–O 3.05 | 2.38 | 0.06 | yes |
| whole | whole | −721.8539 | −696.5521 | −0.545 | C–O 1.16, C–O 1.16 | C–O 2.67, O–O 2.89 | 2.52 | 0.02 | yes |
| whole | whole | −721.8320 | −696.5521 | −0.523 | C–O 1.16, C–O 1.17 | C–O 2.97, O–O 3.03 | 2.39 | 0.02 | yes |

### CO

| Started | Ended | Energy (eV) | E_slab (eV) | Adsorption energy (eV) | Its bonds (Å) | Closest contacts (Å) | Height (Å) | Face's largest move (Å) | Counts |
| --- | --- | --- | --- | --- | --- | --- | --- | --- | --- |
| whole | whole | −713.3580 | −696.5521 | −0.766 | O–C 1.13 | C–Sc 2.44, O–O 3.32 | 1.21 | 0.06 | yes |
| whole | whole | −713.3574 | −696.5521 | −0.766 | O–C 1.13 | C–Sc 2.44, O–O 3.30 | 1.20 | 0.06 | yes |
| whole | whole | −713.3257 | −696.5521 | −0.734 | O–C 1.12 | C–Sc 2.47, O–Sc 3.58 | 2.45 | 0.07 | yes |
| whole | whole | −713.3241 | −696.5521 | −0.733 | O–C 1.12 | C–Sc 2.47, O–Sc 3.59 | 2.45 | 0.07 | yes |
| whole | whole | −713.3157 | −696.5521 | −0.724 | O–C 1.13 | C–Sc 2.45, O–O 3.24 | 1.16 | 0.06 | yes |
| whole | whole | −713.3156 | −696.5521 | −0.724 | O–C 1.13 | C–Sc 2.45, O–O 3.24 | 1.17 | 0.06 | yes |
| whole | whole | −713.0824 | −696.5521 | −0.491 | O–C 1.14 | O–Sc 2.68, C–O 2.86 | 1.02 | 0.03 | yes |
| whole | whole | −713.0819 | −696.5521 | −0.490 | O–C 1.14 | O–Sc 2.66, C–O 2.87 | 1.01 | 0.03 | yes |
| whole | whole | −713.0819 | −696.5521 | −0.490 | O–C 1.14 | O–Sc 2.70, C–O 2.87 | 1.04 | 0.03 | yes |
| whole | whole | −713.0797 | −696.5521 | −0.488 | O–C 1.14 | O–Sc 2.62, C–O 2.92 | 1.00 | 0.03 | yes |
| whole | whole | −712.9563 | −696.5521 | −0.365 | O–C 1.13 | O–Sc 2.44, C–Sc 3.57 | 2.30 | 0.04 | yes |
| whole | whole | −712.9518 | −696.5521 | −0.360 | O–C 1.13 | O–Sc 2.45, C–O 3.55 | 2.28 | 0.05 | yes |
| whole | whole | −712.8165 | −696.5521 | −0.225 | O–C 1.13 | C–O 3.20, O–O 3.32 | 2.33 | 0.03 | yes, though still falling |
| whole | whole | −712.8028 | −696.5521 | −0.211 | O–C 1.13 | C–O 3.10, O–O 3.21 | 2.93 | 0.02 | yes |

### NH₃

| Started | Ended | Energy (eV) | E_slab (eV) | Adsorption energy (eV) | Its bonds (Å) | Closest contacts (Å) | Height (Å) | Face's largest move (Å) | Counts |
| --- | --- | --- | --- | --- | --- | --- | --- | --- | --- |
| whole | whole | −718.5304 | −696.5521 | −1.201 | N–H 1.01, N–H 1.01, N–H 1.02 | N–Sc 2.34, H–O 2.70 | 2.00 | 0.09 | yes |
| whole | whole | −718.5204 | −696.5521 | −1.192 | N–H 1.02, N–H 1.02, N–H 1.02 | H–O 2.49, N–Sc 2.50 | 1.03 | 0.07 | yes |
| whole | whole | −718.5063 | −696.5521 | −1.177 | N–H 1.02, N–H 1.02, N–H 1.02 | H–O 2.34, N–Sc 2.52 | 0.95 | 0.07 | yes |
| whole | whole | −718.5062 | −696.5521 | −1.177 | N–H 1.02, N–H 1.02, N–H 1.02 | H–O 2.35, N–Sc 2.52 | 0.95 | 0.07 | yes |
| whole | whole | −718.5059 | −696.5521 | −1.177 | N–H 1.02, N–H 1.02, N–H 1.02 | H–O 2.36, N–Sc 2.52 | 0.96 | 0.07 | yes |
| whole | whole | −718.5026 | −696.5521 | −1.174 | N–H 1.02, N–H 1.02, N–H 1.02 | H–O 2.36, N–Sc 2.52 | 0.96 | 0.07 | yes |
| whole | whole | −718.4989 | −696.5521 | −1.170 | N–H 1.01, N–H 1.01, N–H 1.02 | N–Sc 2.35, H–O 2.59 | 2.00 | 0.08 | yes |
| whole | whole | −718.4966 | −696.5521 | −1.168 | N–H 1.01, N–H 1.02, N–H 1.02 | N–Sc 2.36, H–O 2.72 | 1.78 | 0.07 | yes |
| whole | whole | −718.4929 | −696.5521 | −1.164 | N–H 1.01, N–H 1.02, N–H 1.02 | N–Sc 2.35, H–O 2.69 | 1.76 | 0.07 | yes |
| whole | whole | −718.4605 | −696.5521 | −1.132 | N–H 1.01, N–H 1.01, N–H 1.02 | N–Sc 2.35, H–O 2.68 | 2.00 | 0.09 | yes |
| whole | whole | −718.4480 | −696.5521 | −1.119 | N–H 1.01, N–H 1.01, N–H 1.02 | N–Sc 2.35, H–O 2.65 | 2.00 | 0.09 | yes |
| whole | whole | −718.4351 | −696.5521 | −1.106 | N–H 1.02, N–H 1.02, N–H 1.02 | N–Sc 2.37, H–O 2.72 | 1.54 | 0.08 | yes |
| whole | whole | −717.3847 | −696.5521 | −0.056 | N–H 1.01, N–H 1.01, N–H 1.01 | H–O 2.33, N–O 3.21 | 2.26 | 0.02 | yes |
| whole | whole | −717.3845 | −696.5521 | −0.056 | N–H 1.01, N–H 1.01, N–H 1.01 | H–O 2.27, N–O 3.27 | 2.75 | 0.01 | yes |

For the most strongly bound try, H₂O, split, E = −713.7010 − (−696.5521) − (−15.3019) = −1.847 eV. The whole search took 12 minutes on a machine with 60 CPU cores.

## Result

| Molecule | PET-MAD (eV) | Closest contacts (Å) |
| --- | --- | --- |
| H₂O, split | −1.85 | H–O 0.96, O–Sc 2.06 |
| H₂O | −1.28 | H–O 1.87, O–Sc 2.31 |
| NH₃ | −1.20 | N–Sc 2.34, H–O 2.70 |
| CO₂ | −0.98 | O–Sc 2.53, C–O 2.88 |
| CO | −0.77 | C–Sc 2.44, O–O 3.32 |

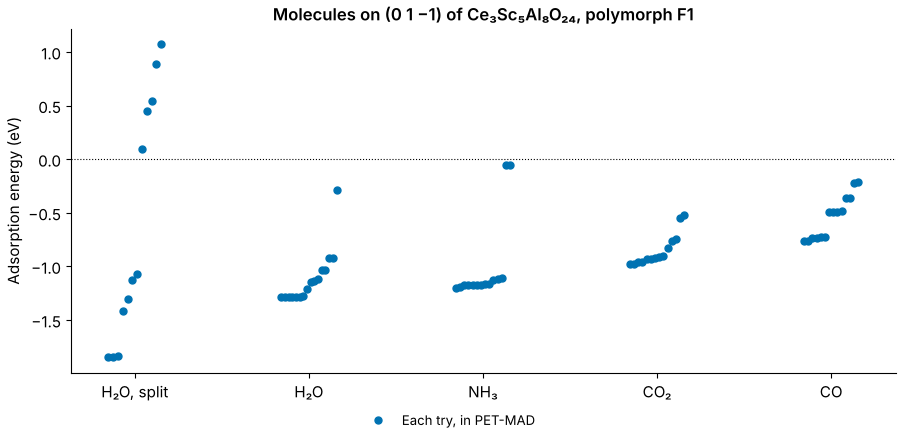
The adsorption energy at the end of each try that counts. Below zero the molecule is bound.

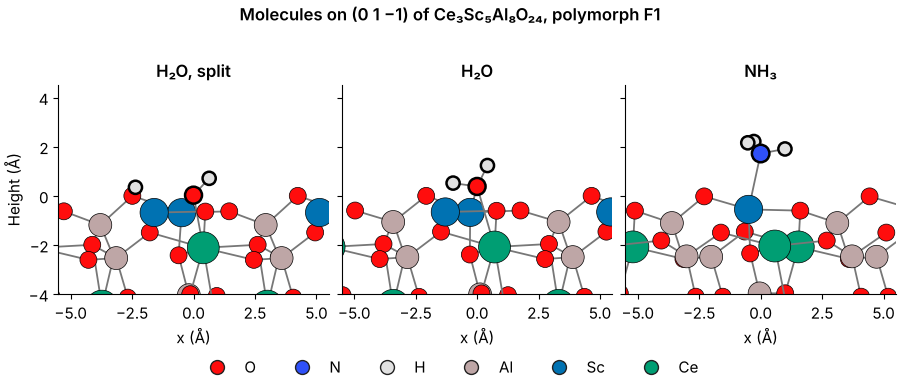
The geometries of the most strongly bound molecules in PET-MAD, seen along y, with a slice of the slab 7.2 Å deep. The molecule's atoms have heavy outlines and are drawn in front, and heights are from the face's outermost atom, which can lie outside the slice.

## Limits

These are static energies at 0 K for one molecule in each cell, with no zero-point energy or entropy. No barrier to splitting was calculated, and a search from random starts can miss the lowest site. Molecules with a spin, such as O₂, were left out, as PET-MAD has none. CO₂ was only started straight, and its lowest try stayed nearly so. Bent and bonded to the face, it might bind far more strongly. No try has a value in DFT, so these have no error bar.

## Warnings and later runs

These are from the report's output for this calculation, and apply here too.

PET-MAD usually overbinds CO₂. On other faces, DFT bound it more weakly in 95% of 257 checks, by a median of 0.15 eV, or 28%.
